# Inelastic neutron scattering: Cr2SnCl10, polymorph S2

The nominal charges in Cr2SnCl10 are Cr +3, Sn +4 and Cl -1.

The phonons here are calculated in the learned interatomic potential that was used for the structure search.

A neutron that creates a phonon loses that phonon's energy, so the scattering at each momentum transfer Q maps the spectrum. For one mode of angular frequency ω and eigenvector e, the strength is |Σ b·exp(−Q·U·Q/2)·(Q·e)/√m|²·(n + 1)·ħ/(2ω). Σ runs over the primitive cell's N atoms, b is the natural element's coherent scattering length in pymatgen's table, U the atom's mean square displacement, m its mass and n the mode's occupation. The dynamical matrix is taken at Q with the atoms' positions in its phases, so e already holds the phase factor through which the atoms interfere. S(Q, E) is the sum of the strengths in an energy bin, averaged over the directions of Q, and divided by N and by the bin's width. Modes under 0.1 THz are left out.

## Polymorph S2

The phonons are the learned potential's, from a supercell of 1560 atoms. In each of 40 shells of Q, 0.25 1/Å thick, 100 vectors were drawn at random. The table gives S(Q, E) in thousandths of fm² per meV and atom, averaged over ranges of Q in 1/Å. Empty rows are skipped. Below the optical modes the scattering comes from few of the vectors, and is the least sure. Warming fills the low modes, but its thermal factor also weakens every one-phonon line, so the warm spectrum can lie under the cold one at high energies.

| Energy (meV) | 20 K, Q 0 to 2 | 20 K, Q 2 to 4 | 20 K, Q 4 to 6 | 20 K, Q 6 to 8 | 20 K, Q 8 to 10 | 300 K, Q 2 to 10 |
| --- | --- | --- | --- | --- | --- | --- |
| 0.0 to 1.4 | 3.9 | 87.2 | 70.6 | 208.7 | 238.6 | 516.8 |
| 1.4 to 2.7 | 68.1 | 600.1 | 1214.3 | 1881.6 | 2291.6 | 1534.3 |
| 2.7 to 4.1 | 42.6 | 383.8 | 781.0 | 1209.3 | 1487.2 | 904.8 |
| 4.1 to 5.4 | 44.7 | 339.1 | 754.5 | 1141.6 | 1506.0 | 733.1 |
| 5.4 to 6.8 | 32.6 | 246.2 | 586.2 | 858.0 | 1120.4 | 591.2 |
| 6.8 to 8.2 | 5.2 | 58.4 | 150.6 | 285.3 | 366.3 | 365.4 |
| 8.2 to 9.5 | 2.9 | 38.1 | 85.0 | 159.2 | 216.3 | 198.4 |
| 9.5 to 10.9 | 3.2 | 23.1 | 63.9 | 133.2 | 168.7 | 134.7 |
| 10.9 to 12.3 | 7.1 | 52.0 | 147.8 | 243.5 | 327.8 | 144.8 |
| 12.3 to 13.6 | 19.2 | 119.4 | 300.0 | 480.9 | 582.1 | 164.7 |
| 13.6 to 15.0 | 13.9 | 120.4 | 279.2 | 472.0 | 649.0 | 302.3 |
| 15.0 to 16.3 | 16.2 | 124.5 | 288.2 | 484.3 | 625.4 | 178.2 |
| 16.3 to 17.7 | 9.1 | 70.5 | 177.2 | 288.5 | 454.1 | 212.1 |
| 17.7 to 19.1 | 8.4 | 54.6 | 154.9 | 228.0 | 367.5 | 177.3 |
| 19.1 to 20.4 | 3.0 | 21.3 | 54.1 | 90.6 | 129.5 | 63.8 |
| 20.4 to 21.8 | 2.1 | 16.5 | 35.5 | 65.0 | 99.0 | 44.3 |
| 21.8 to 23.2 | 6.5 | 41.8 | 99.9 | 181.4 | 282.1 | 112.7 |
| 23.2 to 24.5 | 3.5 | 24.2 | 53.7 | 93.1 | 168.6 | 62.3 |
| 24.5 to 25.9 | 3.3 | 28.2 | 64.3 | 106.7 | 173.5 | 70.6 |
| 25.9 to 27.2 | 0.3 | 1.7 | 5.2 | 7.0 | 21.6 | 5.8 |
| 30.0 to 31.3 | 2.3 | 33.1 | 82.2 | 155.5 | 223.4 | 87.7 |
| 31.3 to 32.7 | 5.0 | 41.0 | 101.4 | 207.5 | 262.9 | 106.5 |
| 32.7 to 34.1 | 4.9 | 40.4 | 92.4 | 185.1 | 264.4 | 97.2 |
| 34.1 to 35.4 | 0.2 | 1.0 | 3.3 | 7.5 | 8.9 | 3.3 |
| 36.8 to 38.1 | 10.4 | 49.4 | 119.6 | 211.4 | 311.9 | 109.8 |
| 38.1 to 39.5 | 3.3 | 12.7 | 36.0 | 75.2 | 101.2 | 36.4 |
| 39.5 to 40.9 | 1.6 | 7.1 | 23.0 | 36.7 | 57.5 | 19.0 |
| 40.9 to 42.2 | 1.2 | 4.1 | 12.6 | 25.4 | 37.9 | 12.0 |
| 42.2 to 43.6 | 1.9 | 7.0 | 26.1 | 44.4 | 70.2 | 22.4 |
| 43.6 to 45.0 | 0.9 | 3.6 | 12.4 | 17.2 | 28.8 | 9.0 |
| 45.0 to 46.3 | 5.0 | 23.7 | 66.4 | 113.7 | 154.6 | 25.4 |
| 46.3 to 47.7 | 2.9 | 10.3 | 34.3 | 59.7 | 88.4 | 27.1 |
| 47.7 to 49.0 | 0.3 | 1.6 | 4.3 | 6.9 | 10.1 | 3.0 |
| 49.0 to 50.4 | 3.6 | 18.9 | 49.1 | 76.6 | 98.0 | 8.1 |
| 50.4 to 51.8 | 3.5 | 17.3 | 44.8 | 75.0 | 91.7 | 8.9 |
| 51.8 to 53.1 | 0.3 | 2.1 | 5.5 | 7.2 | 9.0 | 1.1 |

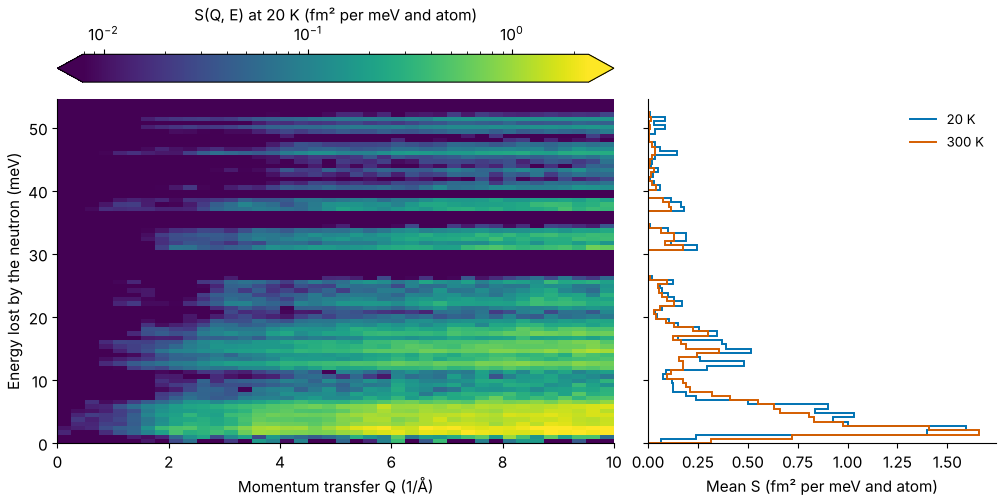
The coherent one-phonon scattering by a powder of S2 at 20 K (left, on a logarithmic scale), and its mean over Q from 2 to 10 1/Å at two temperatures (right). The speckle comes from sampling 100 vectors in each shell of Q.

These are the peaks of the mean spectrum at 20 K. A peak is a bin, 0.68 meV wide, that stands over three combined standard errors above the dip between it and any higher one. The search starts after the first bin that lies wholly above 0.1 THz, and at most the ten highest are listed.

| Energy (meV) | THz | S (fm² per meV and atom) | Standard error of S over ten batches of directions |
| --- | --- | --- | --- |
| 2.4 | 0.58 | 1.5952 | ±0.0434 |
| 4.4 | 1.07 | 1.0322 | ±0.0200 |
| 5.8 | 1.40 | 0.9031 | ±0.0100 |
| 12.6 | 3.05 | 0.4829 | ±0.0069 |
| 14.6 | 3.54 | 0.5149 | ±0.0096 |
| 17.4 | 4.20 | 0.3431 | ±0.0125 |
| 22.1 | 5.35 | 0.1726 | ±0.0058 |
| 31.0 | 7.49 | 0.2472 | ±0.0073 |
| 33.0 | 7.99 | 0.1919 | ±0.0060 |
| 37.1 | 8.98 | 0.1791 | ±0.0052 |

## Limits

As a test, six supercells were drawn from the harmonic phonons' own distribution of displacements, with zero-point motion. This is the rms force that the harmonic constants miss in them, as a share of the whole, at the first of 100, 300 and 600 K where it passes 40%. The test's supercell is smaller than the phonons', and has harmonic constants of its own. A large share need not shift an element's mean frequency much.

| T (K) | All atoms of S2 | Cl | Cr | Sn |
| --- | --- | --- | --- | --- |
| 300 | 47% | 54% | 21% | 48% |

The bars cover the sampling alone. Incoherent scattering, absorption, scattering by several phonons and the modes' widths are left out, as is which Q and E an instrument can reach. In S2 47% of the rms force at 300 K isn't harmonic, so its values at that temperature and above are rough. No separate long-range electric term is added to the phonons, so the splitting of longitudinal from transverse optical modes is missing at Γ and rough near it. The potential has no spins, and magnetic scattering is left out.
